# Polymorphs under pressure: Mg3TeI10, polymorph S1

DFT here is VASP in r²SCAN+rVV10.

The nominal charges in Mg3TeI10 are Mg +2, Te +4 and I -1.

## The polymorphs of Mg3TeI10 under pressure

Pressure favours the denser polymorph, since its free energy rises at a rate equal to its volume. All are counted from S1, which has the lowest free energy at 300 K among those calculated in DFT, though it need not have the lowest static energy. To first order, one that lies ΔF above it and differs in volume by ΔV overtakes it at P = −ΔF/ΔV, where one GPa times one Å³ is 6.2415 meV. The static energy ΔE gives a second estimate, without vibrations or the orderings' entropy.

No new runs are needed for this. A static energy is that of the polymorph's lowest state, as it was relaxed for the ranking in r²SCAN+rVV10, with no spin–orbit coupling, and a volume is the mean over its states by their shares at 300 K. The free energies are those of the polymorphs' ranking, which adds the learned potential's harmonic vibrations and the orderings' entropy to DFT's energies. A relaxation settles a volume only roughly, so a ΔV within a chosen 0.5%, here 0.186 Å³/atom, is taken to leave the crossing unresolved.

| polymorph | volume (Å³/atom) | ΔV (Å³/atom) | ΔF at 300 K (meV/atom) | static ΔE (meV/atom) | crossing at 300 K (GPa) | static crossing (GPa) |
| --- | --- | --- | --- | --- | --- | --- |
| S1 | 37.150 | 0.000 | 0.00 | 0.00 | — | — |
| S7 | 37.201 | +0.051 | +0.10 | +0.22 | unresolved | unresolved |
| S8 | 37.195 | +0.045 | +0.18 | +0.29 | unresolved | unresolved |
| S5 | 37.115 | -0.035 | +0.21 | +0.11 | unresolved | unresolved |
| S4 | 37.100 | -0.050 | +0.27 | +0.18 | unresolved | unresolved |
| S3 | 36.978 | -0.172 | +0.39 | +0.07 | unresolved | unresolved |
| S2 | 37.032 | -0.118 | +0.39 | -0.01 | unresolved | unresolved |
| S9 | 37.089 | -0.061 | +0.69 | +0.42 | unresolved | unresolved |
| S6 | 37.098 | -0.052 | +1.29 | -0.18 | unresolved | unresolved |
| S14 | 38.854 | +1.704 | +11.53 | +12.32 | none | none |
| S24 | 37.041 | -0.109 | +12.09 | +10.19 | unresolved | unresolved |
| S107 | 37.153 | +0.003 | +16.07 | +16.73 | unresolved | unresolved |

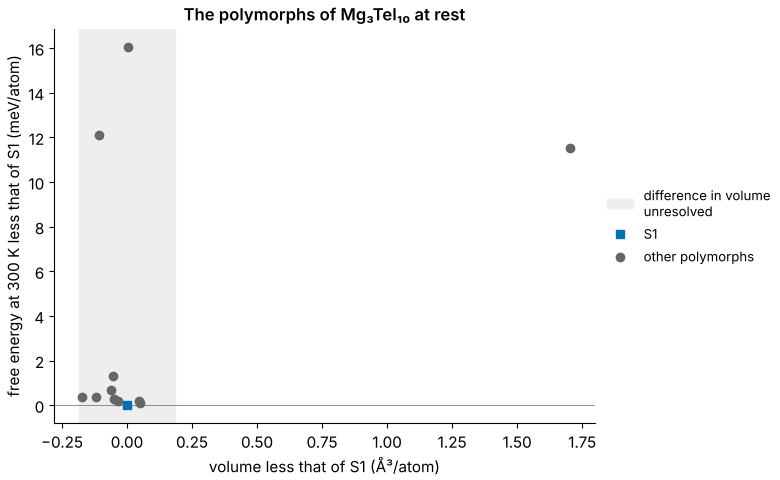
Each polymorph's free energy at 300 K against its static volume, both counted from those of S1. Pressure favours the points to the left.

First order neglects that two polymorphs may compress differently, so it holds only at a pressure that is small beside the bulk modulus. That of S1 is 14.8 GPa, and the order is followed to a fifth of it, 3.0 GPa. No polymorph that is more than 0.5% denser overtakes S1 at 300 K up to 3.0 GPa. Allowing for a volume that is up to 0.186 Å³/atom smaller than calculated, S7, S8, S5, S4, S3, S2, S9 and S6 might overtake S1 below 3.0 GPa.

### How far to trust it

The thermal terms are the learned potential's and harmonic, which is poor for a polymorph with soft modes, and nothing here measures their error. The volumes are static ones at rest, so thermal expansion is left out. Only polymorphs that were calculated in DFT are compared, so a denser one that is high at rest would be missed, and so would decomposition into other compounds.
